# Inelastic neutron scattering: MnSn4HN3, polymorph F1

The nominal charges in MnSn4HN3 are Mn +2, Sn +2, H -1 and N -3.

The phonons here are calculated in the learned interatomic potential that was used for the structure search.

A neutron that creates a phonon loses that phonon's energy, so the scattering at each momentum transfer Q maps the spectrum. For one mode of angular frequency ω and eigenvector e, the strength is |Σ b·exp(−Q·U·Q/2)·(Q·e)/√m|²·(n + 1)·ħ/(2ω). Σ runs over the primitive cell's N atoms, b is the natural element's coherent scattering length in pymatgen's table, U the atom's mean square displacement, m its mass and n the mode's occupation. The dynamical matrix is taken at Q with the atoms' positions in its phases, so e already holds the phase factor through which the atoms interfere. S(Q, E) is the sum of the strengths in an energy bin, averaged over the directions of Q, and divided by N and by the bin's width. Modes under 0.1 THz are left out.

Polymorph F1's values are those of ordering F1-1 (Pm, 9 atoms) alone. It stands for 100% of the weight at 300 K, which is its own and that of any other orderings that weren't calculated and are assigned to it. It is periodic, so disorder among the sites isn't included.

## Polymorph F1

The phonons are the learned potential's, from a supercell of 2637 atoms. In each of 40 shells of Q, 0.25 1/Å thick, 100 vectors were drawn at random. The table gives S(Q, E) in thousandths of fm² per meV and atom, averaged over ranges of Q in 1/Å. Empty rows are skipped. Below the optical modes the scattering comes from few of the vectors, and is the least sure. Warming fills the low modes, but its thermal factor also weakens every one-phonon line, so the warm spectrum can lie under the cold one at high energies.

| Energy (meV) | 20 K, Q 0 to 2 | 20 K, Q 2 to 4 | 20 K, Q 4 to 6 | 20 K, Q 6 to 8 | 20 K, Q 8 to 10 | 300 K, Q 2 to 10 |
| --- | --- | --- | --- | --- | --- | --- |
| 0.0 to 2.6 | 0.4 | 8.1 | 5.4 | 33.5 | 38.6 | 141.3 |
| 2.6 to 5.2 | 1.3 | 21.8 | 45.7 | 89.7 | 149.9 | 324.5 |
| 5.2 to 7.8 | 3.8 | 47.2 | 106.7 | 214.7 | 316.9 | 471.1 |
| 7.8 to 10.4 | 3.5 | 47.1 | 106.0 | 209.3 | 329.2 | 386.1 |
| 10.4 to 12.9 | 2.3 | 24.3 | 58.3 | 112.3 | 174.6 | 172.1 |
| 12.9 to 15.5 | 3.2 | 24.5 | 68.6 | 116.6 | 178.6 | 157.9 |
| 15.5 to 18.1 | 3.0 | 21.8 | 58.2 | 102.9 | 154.9 | 121.9 |
| 18.1 to 20.7 | 1.5 | 10.9 | 27.2 | 48.1 | 70.1 | 52.3 |
| 20.7 to 23.3 | 0.8 | 6.0 | 16.6 | 27.5 | 38.6 | 27.8 |
| 23.3 to 25.9 | 1.3 | 12.8 | 29.2 | 45.9 | 76.5 | 47.7 |
| 25.9 to 28.5 | 0.5 | 2.4 | 7.2 | 11.7 | 18.6 | 10.8 |
| 28.5 to 31.1 | 0.6 | 3.2 | 9.3 | 14.7 | 21.7 | 12.9 |
| 44.0 to 46.6 | 3.2 | 46.6 | 96.7 | 126.4 | 229.0 | 110.3 |
| 51.8 to 54.4 | 0.5 | 8.1 | 16.3 | 24.5 | 44.3 | 20.0 |
| 54.4 to 57.0 | 3.1 | 27.9 | 72.4 | 138.0 | 195.2 | 90.5 |
| 57.0 to 59.6 | 3.6 | 31.6 | 87.9 | 152.0 | 215.9 | 101.0 |
| 59.6 to 62.1 | 4.0 | 27.2 | 81.3 | 142.2 | 198.8 | 91.8 |
| 62.1 to 64.7 | 9.5 | 56.2 | 153.2 | 262.8 | 387.9 | 173.6 |
| 64.7 to 67.3 | 3.0 | 23.7 | 66.5 | 116.3 | 160.8 | 73.1 |
| 72.5 to 75.1 | 0.8 | 5.8 | 13.4 | 27.3 | 45.1 | 16.9 |
| 75.1 to 77.7 | 2.5 | 15.1 | 40.7 | 71.7 | 110.8 | 44.6 |
| 106.2 to 108.8 | 6.0 | 30.9 | 57.3 | 71.8 | 69.3 | 39.9 |
| 116.5 to 119.1 | 5.5 | 27.4 | 51.6 | 66.4 | 68.0 | 37.7 |
| 119.1 to 121.7 | 0.2 | 1.2 | 2.2 | 1.7 | 4.5 | 1.6 |
| 409.1 to 411.7 | 1.4 | 6.3 | 15.0 | 28.8 | 29.6 | 14.1 |

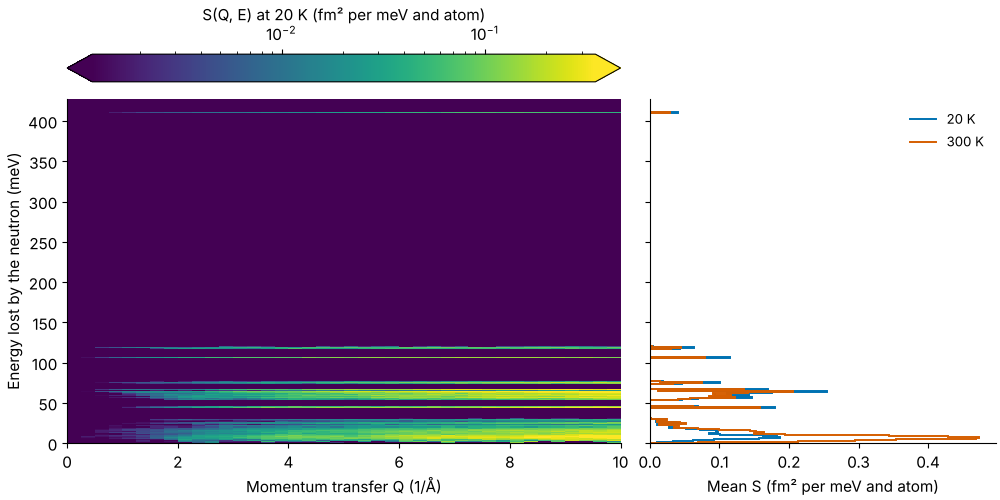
The coherent one-phonon scattering by a powder of F1 at 20 K (left, on a logarithmic scale), and its mean over Q from 2 to 10 1/Å at two temperatures (right). The speckle comes from sampling 100 vectors in each shell of Q.

These are the peaks of the mean spectrum at 20 K. A peak is a bin, 1.29 meV wide, that stands over three combined standard errors above the dip between it and any higher one. The search starts after the first bin that lies wholly above 0.1 THz, and at most the ten highest are listed.

| Energy (meV) | THz | S (fm² per meV and atom) | Standard error of S over ten batches of directions |
| --- | --- | --- | --- |
| 7.1 | 1.72 | 0.1865 | ±0.0035 |
| 13.6 | 3.29 | 0.0985 | ±0.0021 |
| 44.7 | 10.80 | 0.1804 | ±0.0057 |
| 56.3 | 13.62 | 0.1472 | ±0.0026 |
| 58.9 | 14.24 | 0.1419 | ±0.0043 |
| 64.1 | 15.50 | 0.2550 | ±0.0044 |
| 66.7 | 16.12 | 0.1701 | ±0.0046 |
| 75.7 | 18.31 | 0.1010 | ±0.0028 |
| 106.8 | 25.83 | 0.1146 | ±0.0022 |
| 118.5 | 28.65 | 0.0637 | ±0.0021 |

## Limits

As a test, six supercells were drawn from the harmonic phonons' own distribution of displacements, with zero-point motion. This is the rms force that the harmonic constants miss in them, as a share of the whole, at the first of 100, 300 and 600 K where it passes 40%. The test's supercell is smaller than the phonons', and has harmonic constants of its own. A large share need not shift an element's mean frequency much.

| T (K) | All atoms of F1 | H | N | Mn | Sn |
| --- | --- | --- | --- | --- | --- |
| 100 | 40% | 44% | 40% | 22% | 20% |
| 600 | 40% | 48% | 41% | 33% | 31% |

The bars cover the sampling alone. Incoherent scattering, absorption, scattering by several phonons and the modes' widths are left out, as is which Q and E an instrument can reach. In F1 40% of the rms force at 600 K isn't harmonic, so its values at that temperature and above are rough. For H in F1 44% of the rms force isn't harmonic at 100 K, so that element's motion is rough from there. No separate long-range electric term is added to the phonons, so the splitting of longitudinal from transverse optical modes is missing at Γ and rough near it. The potential has no spins, and magnetic scattering is left out. Ordinary hydrogen scatters mostly incoherently, so a measured spectrum would follow its own motion instead.
